# Phonon polaritons: Li18ScAlCrGa2FeP12, polymorph F1

The nominal charges in Li18ScAlCrGa2FeP12 are Li +1, Sc +3, Al +3, Cr +3, Ga +3, Fe +3 and P -3.

The state of this polymorph that was run is F1-1.

The modes are from r²SCAN+rVV10 with a Hubbard U of 3.83 eV on Cr and 4.67 eV on Fe, and the response to a field from HSE06, in our DFT code. The log of the vibrations tells of the spins and the U.

Light and a polar vibration of the same frequency mix into a phonon polariton. Its wave vector is k = 2πν√ε(ν), where ε(ν) is ε∞ plus each mode's S/(ν₀² − ν²). The strengths S follow from the Born charges and the modes, and are printed in the log of the infrared spectrum.

With ε∞ of 7.296, 6.968 and 8.124 along x, y and z, and without damping, these give the following. A dash marks a negative permittivity, at which no wave travels. Only the diagonal is used, which is approximate in a crystal of this low symmetry.

| cm⁻¹ | ε xx | ε yy | ε zz | k/2π along x, y, z's fields (cm⁻¹) |
| --- | --- | --- | --- | --- |
| 5.4 | 12.04 | 11.71 | 12.97 | 19 18 19 |
| 10.4 | 12.04 | 11.71 | 12.98 | 36 36 37 |
| 15.4 | 12.05 | 11.72 | 12.98 | 53 53 55 |
| 20.4 | 12.06 | 11.73 | 12.99 | 71 70 74 |
| 25.4 | 12.07 | 11.74 | 13.01 | 88 87 92 |
| 30.4 | 12.09 | 11.76 | 13.03 | 106 104 110 |
| 35.4 | 12.11 | 11.78 | 13.05 | 123 121 128 |
| 40.4 | 12.13 | 11.80 | 13.07 | 141 139 146 |
| 45.4 | 12.16 | 11.82 | 13.10 | 158 156 164 |
| 50.4 | 12.19 | 11.85 | 13.14 | 176 174 183 |
| 55.4 | 12.22 | 11.89 | 13.18 | 194 191 201 |
| 60.4 | 12.26 | 11.92 | 13.22 | 211 209 220 |
| 65.4 | 12.30 | 11.96 | 13.27 | 229 226 238 |
| 70.4 | 12.36 | 12.01 | 13.33 | 247 244 257 |
| 75.4 | 12.42 | 12.07 | 13.40 | 266 262 276 |
| 80.4 | 12.50 | 12.13 | 13.49 | 284 280 295 |
| 85.4 | 12.61 | 12.21 | 13.63 | 303 298 315 |
| 90.4 | 12.83 | 12.30 | 13.89 | 324 317 337 |
| 95.4 | 14.06 | 12.44 | 20.59 | 358 336 433 |
| 100.4 | 12.57 | 12.68 | 13.23 | 356 357 365 |
| 105.4 | 11.79 | 13.72 | 14.21 | 362 390 397 |
| 110.4 | 12.53 | 10.97 | 13.62 | 391 366 407 |
| 115.4 | 12.74 | 12.04 | 13.80 | 412 400 429 |
| 120.4 | 12.93 | 12.32 | 13.96 | 433 423 450 |
| 125.4 | 13.25 | 12.52 | 14.17 | 456 444 472 |
| 130.4 | -12.61 | 12.73 | 8.48 | – 465 380 |
| 135.4 | 12.89 | 13.48 | 14.51 | 486 497 516 |
| 140.4 | 13.04 | 12.35 | 15.84 | 507 493 559 |
| 145.4 | 13.16 | 13.00 | 14.55 | 528 524 555 |
| 150.4 | 13.76 | 13.49 | 14.98 | 558 552 582 |
| 155.4 | 11.22 | 12.93 | 15.10 | 520 559 604 |
| 160.4 | 13.44 | 13.40 | 15.80 | 588 587 638 |
| 165.4 | 13.92 | 13.72 | 16.70 | 617 613 676 |
| 170.4 | 14.68 | 14.10 | 19.44 | 653 640 751 |
| 175.4 | 12.45 | 14.67 | 5.88 | 619 672 425 |
| 180.4 | 14.48 | 14.71 | 14.37 | 687 692 684 |
| 185.4 | 13.85 | 29.22 | 15.16 | 690 1002 722 |
| 190.4 | 15.30 | 12.50 | 16.87 | 745 673 782 |
| 195.4 | 16.06 | 14.19 | 15.70 | 783 736 774 |
| 200.4 | 13.92 | 15.36 | 18.30 | 748 785 857 |
| 205.4 | 18.69 | 22.55 | 29.52 | 888 975 1116 |
| 210.4 | 14.55 | 15.03 | 16.61 | 803 816 857 |
| 215.4 | 8.67 | 17.73 | 10.94 | 634 907 712 |
| 220.4 | 15.62 | 31.48 | 19.30 | 871 1237 968 |
| 225.4 | 12.02 | 6.67 | -4.89 | 781 582 – |
| 230.4 | 6.82 | 12.49 | 12.70 | 602 814 821 |
| 235.4 | 15.24 | 14.35 | 27.09 | 919 892 1225 |
| 240.4 | 16.68 | 15.91 | 18.42 | 982 959 1032 |
| 245.4 | 20.63 | 18.25 | 16.08 | 1114 1048 984 |
| 250.4 | 16.26 | 15.93 | 17.88 | 1010 999 1059 |
| 255.4 | 12.85 | 20.14 | -4.07 | 915 1146 – |
| 260.4 | 18.07 | 20.79 | 12.93 | 1107 1187 936 |
| 265.4 | 16.87 | -63.39 | 14.58 | 1090 – 1013 |
| 270.4 | 21.68 | 12.12 | 17.45 | 1259 941 1129 |
| 275.4 | 32.23 | 16.11 | 19.44 | 1564 1105 1214 |
| 280.4 | 25.76 | 18.58 | 21.95 | 1423 1209 1314 |
| 285.4 | -10.26 | 21.82 | 28.87 | – 1333 1533 |
| 290.4 | 38.14 | 24.32 | 28.71 | 1793 1432 1556 |
| 295.4 | 218.80 | 19.06 | 66.35 | 4370 1290 2406 |
| 300.4 | 19.77 | 23.65 | 35.40 | 1336 1461 1787 |
| 305.4 | 159.15 | 37.36 | 159.44 | 3853 1867 3856 |
| 310.4 | 12.34 | -278.74 | 34.46 | 1090 – 1822 |
| 315.4 | 16.76 | 98.52 | -152.80 | 1291 3131 – |
| 320.4 | 37.57 | 23.80 | 4.37 | 1964 1563 670 |
| 325.4 | 153.74 | -13.93 | 109.40 | 4035 – 3404 |
| 330.4 | 39.32 | 0.19 | 53.23 | 2072 143 2411 |
| 335.4 | 158.70 | -17.58 | -68.88 | 4225 – – |
| 340.4 | -146.09 | 22.24 | -72.03 | – 1605 – |
| 345.4 | -27.52 | 91.25 | -14.39 | – 3299 – |
| 350.4 | -22.49 | 90.68 | -3.61 | – 3337 – |
| 355.4 | 7.19 | -22.12 | 11.77 | 953 – 1219 |
| 360.4 | -4.04 | -27.57 | -1.35 | – – – |
| 365.4 | -60.72 | -6.67 | -66.62 | – – – |
| 370.4 | -7.04 | 2.36 | 0.65 | – 568 300 |
| 375.4 | -8.64 | 30.75 | -19.00 | – 2082 – |
| 380.4 | 21.67 | -62.95 | -6.48 | 1771 – – |
| 385.4 | -1.66 | -49.74 | -0.98 | – – – |
| 390.4 | -25.85 | -4.89 | -16.38 | – – – |
| 395.4 | -2.28 | -10.71 | -0.27 | – – – |
| 400.4 | -9.71 | -6.32 | 3.11 | – – 706 |
| 405.4 | -0.64 | -3.39 | 1.14 | – – 434 |
| 410.4 | -2.05 | 1.28 | 0.39 | – 465 257 |
| 415.4 | -3.55 | -5.67 | 1.68 | – – 538 |
| 420.4 | -1.61 | -0.91 | 7.17 | – – 1126 |
| 425.4 | -0.95 | -16.57 | -6.25 | – – – |
| 430.4 | 0.16 | -2.74 | -0.70 | 173 – – |
| 435.4 | 1.36 | 0.31 | 0.79 | 507 244 387 |
| 440.4 | 9.08 | -0.70 | 2.55 | 1327 – 703 |
| 445.4 | -0.73 | -0.02 | 1.74 | – – 588 |
| 450.4 | 0.61 | 0.49 | 2.31 | 353 316 684 |
| 455.4 | 1.22 | 0.91 | 2.71 | 504 435 750 |
| 460.4 | 1.65 | 1.28 | 3.04 | 592 520 803 |
| 465.4 | 2.00 | 1.59 | 3.32 | 658 587 848 |
| 470.4 | 2.29 | 1.87 | 3.57 | 712 644 889 |
| 475.4 | 2.54 | 2.13 | 3.79 | 758 693 926 |
| 480.4 | 2.77 | 2.35 | 3.99 | 800 737 960 |
| 485.4 | 2.98 | 2.56 | 4.17 | 837 777 992 |
| 490.4 | 3.16 | 2.75 | 4.34 | 872 814 1022 |
| 495.4 | 3.34 | 2.93 | 4.49 | 905 848 1050 |
| 500.4 | 3.49 | 3.09 | 4.63 | 935 880 1077 |
| 505.4 | 3.64 | 3.24 | 4.77 | 964 910 1103 |
| 510.4 | 3.78 | 3.38 | 4.89 | 992 939 1128 |
| 515.4 | 3.90 | 3.51 | 5.00 | 1018 966 1153 |
| 520.4 | 4.02 | 3.64 | 5.11 | 1044 992 1176 |
| 525.4 | 4.13 | 3.75 | 5.21 | 1068 1018 1199 |
| 530.4 | 4.24 | 3.86 | 5.31 | 1092 1042 1222 |
| 535.4 | 4.34 | 3.96 | 5.40 | 1115 1065 1244 |
| 540.4 | 4.43 | 4.06 | 5.48 | 1138 1088 1265 |
| 545.4 | 4.52 | 4.15 | 5.56 | 1159 1111 1286 |
| 550.4 | 4.60 | 4.23 | 5.64 | 1181 1132 1307 |
| 555.4 | 4.68 | 4.31 | 5.71 | 1202 1154 1327 |
| 560.4 | 4.76 | 4.39 | 5.78 | 1222 1174 1347 |

Where some of the whole tensor's principal values are negative and others positive the crystal is hyperbolic, and guides light on cones. These are the ranges over which the number of negative values stays the same, leaving out those narrower than 3 cm⁻¹:

| From (cm⁻¹) | To (cm⁻¹) | Signs |
| --- | --- | --- |
| 340 | 347 | two negative |
| 352 | 356 | two negative |
| 368 | 372 | one principal value negative |
| 385 | 390 | two negative |
| 395 | 398 | two negative |
| 402 | 405 | all three negative |
| 413 | 421 | two negative |
| 425 | 429 | all three negative |
| 430 | 433 | two negative |
| 436 | 441 | one principal value negative |
| 441 | 445 | two negative |
| 446 | 450 | one principal value negative |

A flat face binds a surface polariton near where ε rises through −1, and a small sphere resonates where it rises through −2. Taking each axis as if it were isotropic, and leaving out crossings that lie within 1 cm⁻¹ of a mode with strength along that axis:

| Axis | ε = −1 (cm⁻¹) | ε = −2 (cm⁻¹) |
| --- | --- | --- |
| x | 297, 307, 354, 361, 364, 371, 386, 396, 422, 425, 445 | 297, 307, 354, 361, 364, 371, 385, 395, 419, 444 |
| y | 223, 267, 320, 327, 330, 350, 368, 409, 420, 435, 439 | 223, 267, 320, 327, 330, 350, 367, 391, 408, 419, 432 |
| z | 226, 256, 320, 327, 352, 360, 370, 385, 395, 399, 407, 430 | 226, 256, 320, 327, 351, 360, 370, 384, 394, 404, 428 |

With a break of under 0.5 cm⁻¹ taken as none, the widest band in which ε is under −1 is 408.9–421.8 cm⁻¹ along x, 391.8–408.8 cm⁻¹ along y and 339.9–351.7 cm⁻¹ along z. Such a band can end within 1 cm⁻¹ of a mode, and so at a crossing that the table leaves out.

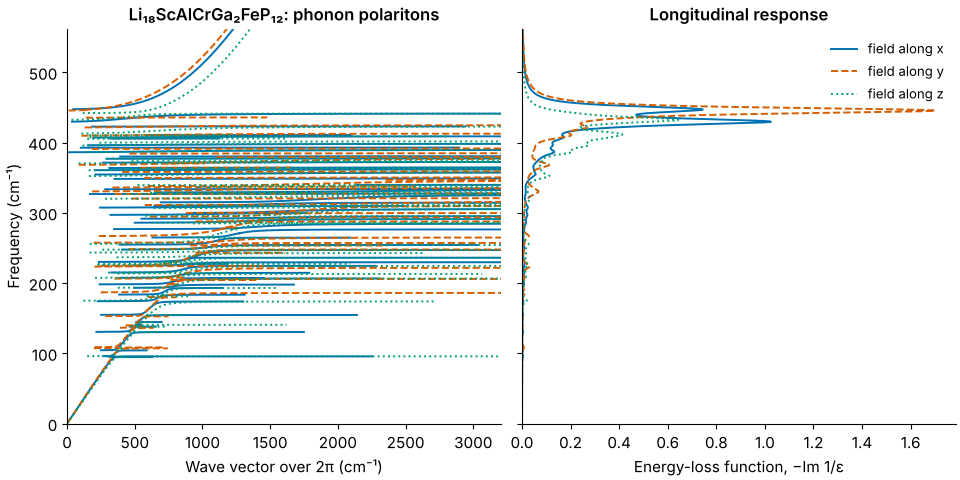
Left: the dispersion of light in polymorph F1 of Li18ScAlCrGa2FeP12, without damping, for a field along each Cartesian axis. No wave travels where a curve is missing. Right: the energy-loss function with the assumed widths, which peaks at the longitudinal frequencies.

The widest ranges over which it is hyperbolic without a break, on a grid with steps of 0.09 cm⁻¹, are 406–425, 436–450 and 367–378 cm⁻¹.
